# The search for the structures of Na13Li5Cu4Ag2Cl24

The nominal charges in Na13Li5Cu4Ag2Cl24 are Na +1, Li +1, Cu +1, Ag +1 and Cl -1. A search relaxed 33871 starts, in cells of up to 48 atoms, and found 4284 distinct states, numbered from the lowest. These energies come from a learned interatomic potential, not from DFT, and are for static structures at zero pressure. They are in meV per atom above the lowest state. A structure is given by its space group, its conventional cell in Å and degrees, and one atom of each site, with its Wyckoff position and fractional coordinates. Wave vectors and meshes refer to the primitive cell that was calculated, which isn't always the one printed. An atom's neighbours are those within 1.2 times the distance of its nearest, with each distance scaled by the two atoms' covalent radii, and any within the sum of those radii.

## The course of the search

Of the states, 1228 lie within 5 meV/atom of the lowest, 2837 within 10, 4284 within 25, 4284 within 50 and 4284 within 100. After the first search, 3 more lineages each began from starts of their own, and then all were merged. Before the merger the first search ended at +1.8 meV/atom, and the others at +3.1, +0.8 and +2.3. No start reached the lowest state directly: it came from changing or reordering another, so a lower state may well exist. Within 50 meV/atom of it, starts reached 4236 states, 3644 of them only once and 102 twice. By the Chao1 estimate about 64442 more in that range were missed.

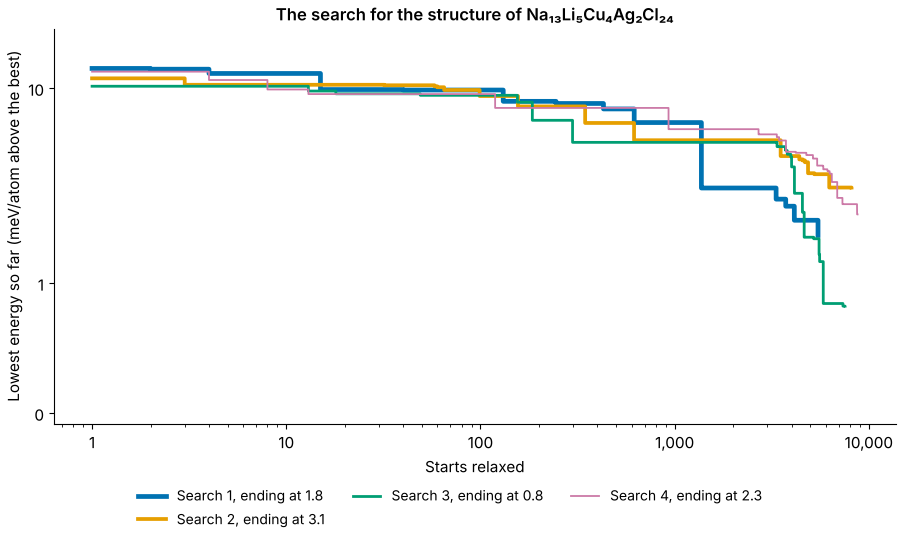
The lowest energy against the number of starts in 4 independent searches, which ended at 1.8, 3.1, 0.8 and 2.3 meV/atom above the lowest state. The first search's last step came from reordering its atoms. They were then merged, and 3,960 more starts, not shown, lowered it by 0.8 meV/atom. The energy axis is linear up to 1 meV/atom and logarithmic above.

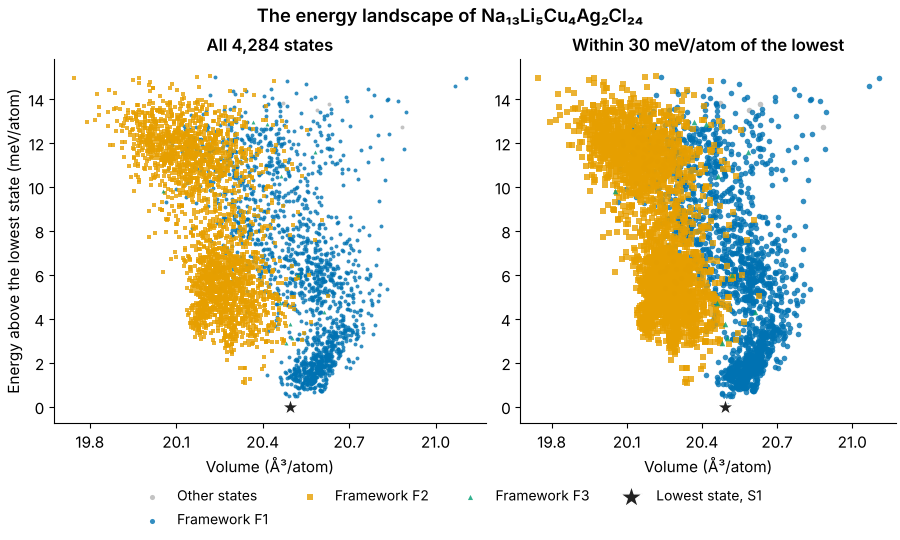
The energy and volume of the 4,284 states that the search relaxed fully, all of which lie within 30 meV/atom of the lowest. The lowest, S1, has space group P1 and 20.49 Å³/atom. Only the lower starts were followed to the end, so high states are under-counted. A framework's colour marks any state that loosely matches its geometry, in a cell of any size.

## The low-lying structures

S1, with 48 atoms in the cell that was calculated:
P1; a 7.773, b 12.152, c 12.276, α 101.8, β 108.4, γ 108.3
Na 0.998 0.615 0.112
Na 0.839 0.622 0.788
Na 0.494 0.867 0.364
Na 0.841 0.878 0.035
Na 0.173 0.624 0.453
Na 0.493 0.613 0.109
Na 0.679 0.881 0.711
Na 0.000 0.871 0.364
Na 0.339 0.624 0.790
Na 0.665 0.616 0.450
Na 0.835 0.119 0.284
Na 0.834 0.367 0.531
Na 0.661 0.360 0.198
Li 0.324 0.864 0.045
Li 0.488 0.119 0.597
Li 0.331 0.118 0.278
Li 0.334 0.367 0.530
Li 0.178 0.373 0.223
Cu 0.284 0.315 0.844
Cu 0.422 0.055 0.925
Cu 0.997 0.180 0.965
Cu 0.732 0.334 0.858
Ag 0.158 0.868 0.696
Ag 0.992 0.119 0.606
Cl 0.672 0.624 0.952
Cl 0.661 0.870 0.198
Cl 0.176 0.879 0.201
Cl 0.181 0.642 0.958
Cl 0.834 0.617 0.283
Cl 0.341 0.884 0.540
Cl 0.832 0.872 0.532
Cl 0.329 0.609 0.282
Cl 0.503 0.620 0.618
Cl 0.505 0.884 0.877
Cl 0.023 0.881 0.873
Cl 0.001 0.618 0.616
Cl 0.644 0.119 0.445
Cl 0.183 0.372 0.683
Cl 0.645 0.362 0.682
Cl 0.184 0.126 0.451
Cl 0.822 0.132 0.767
Cl 0.323 0.359 0.038
Cl 0.861 0.362 0.052
Cl 0.362 0.142 0.780
Cl 0.490 0.108 0.126
Cl 0.484 0.362 0.366
Cl 0.019 0.370 0.370
Cl 0.033 0.132 0.135
Na has 6 Cl at 2.71–2.86 Å; Li has 6 Cl at 2.42–2.85 Å; Cu has 2 or 3 Cl at 2.17–2.50 Å; Ag has 6 Cl at 2.68–2.98 Å.
Volume 20.49 Å³/atom. Energy 0.0 meV/atom.
By those neighbours, the Na polyhedra share corners and edges with one another and form a three-dimensional network; the Li polyhedra share edges with one another and form isolated groups; the Cu polyhedra share corners with one another and form isolated groups; the Ag polyhedra share edges with one another and form isolated groups. All the bonds between cations and anions together form a three-dimensional network.

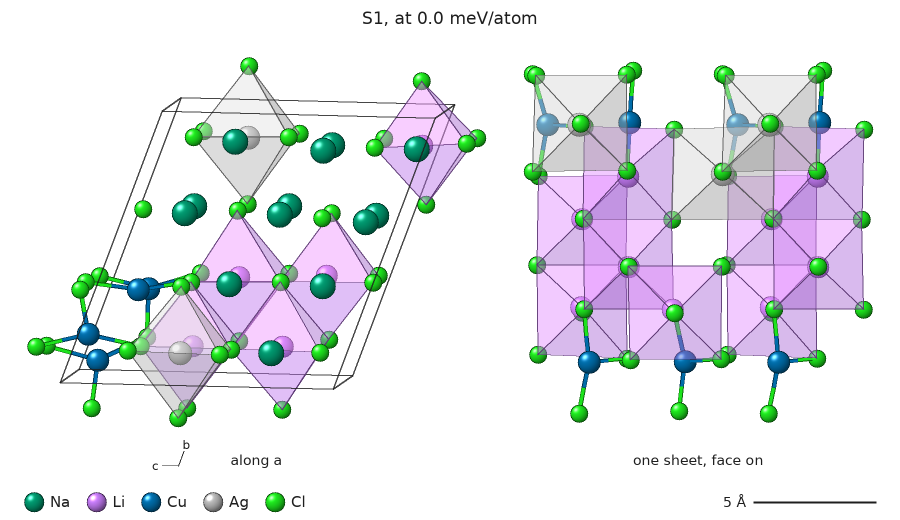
S1, at 0.0 meV/atom, seen along a (left) and as one sheet, face on (right), with its conventional cell outlined. Polyhedra are drawn round Li and Ag, and the bonds of Na are left out.

S2, with 48 atoms in the cell that was calculated:
P1; a 7.741, b 12.184, c 12.307, α 101.8, β 108.3, γ 108.4
Na 0.001 0.617 0.113
Na 0.844 0.627 0.790
Na 0.499 0.867 0.363
Na 0.844 0.879 0.036
Na 0.170 0.617 0.451
Na 0.495 0.615 0.110
Na 0.682 0.879 0.710
Na 0.000 0.871 0.362
Na 0.341 0.624 0.790
Na 0.667 0.615 0.450
Na 0.836 0.367 0.529
Na 0.493 0.120 0.604
Na 0.661 0.359 0.197
Li 0.334 0.866 0.050
Li 0.829 0.116 0.278
Li 0.334 0.118 0.276
Li 0.325 0.364 0.525
Li 0.180 0.372 0.221
Cu 0.268 0.315 0.848
Cu 0.423 0.054 0.929
Cu 0.984 0.172 0.969
Cu 0.731 0.349 0.862
Ag 0.161 0.868 0.697
Ag 0.994 0.118 0.602
Cl 0.676 0.627 0.953
Cl 0.669 0.879 0.200
Cl 0.179 0.880 0.201
Cl 0.186 0.644 0.960
Cl 0.833 0.616 0.283
Cl 0.335 0.872 0.535
Cl 0.835 0.871 0.533
Cl 0.331 0.609 0.282
Cl 0.503 0.619 0.617
Cl 0.507 0.885 0.876
Cl 0.030 0.884 0.876
Cl 0.002 0.617 0.616
Cl 0.658 0.119 0.434
Cl 0.182 0.371 0.684
Cl 0.650 0.371 0.685
Cl 0.164 0.126 0.438
Cl 0.837 0.130 0.772
Cl 0.321 0.359 0.043
Cl 0.859 0.363 0.050
Cl 0.357 0.143 0.788
Cl 0.509 0.109 0.132
Cl 0.484 0.361 0.366
Cl 0.012 0.362 0.365
Cl 0.024 0.132 0.140
Na has 6 Cl at 2.70–2.88 Å; Li has 6 Cl at 2.42–2.88 Å; Cu has 2 or 3 Cl at 2.16–2.59 Å; Ag has 6 Cl at 2.69–2.99 Å.
Volume 20.50 Å³/atom. Energy +0.1 meV/atom.
By those neighbours, the Na polyhedra share corners and edges with one another and form a three-dimensional network; the Li polyhedra share edges with one another and form chains; the Cu polyhedra share corners with one another and form isolated groups; the Ag polyhedra share edges with one another and form isolated groups. All the bonds between cations and anions together form a three-dimensional network.

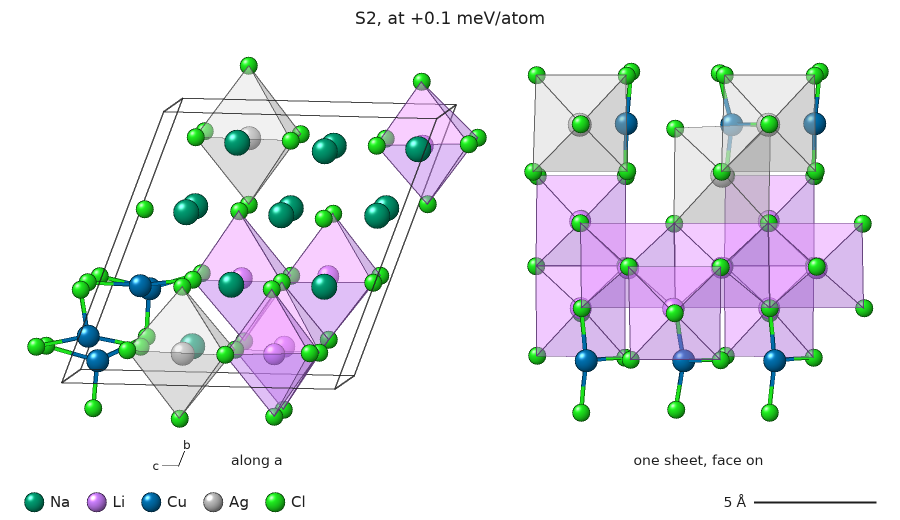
S2, at +0.1 meV/atom, seen along a (left) and as one sheet, face on (right), with its conventional cell outlined. Polyhedra are drawn round Li and Ag, and the bonds of Na are left out.

S3, with 48 atoms in the cell that was calculated:
P1; a 7.747, b 12.190, c 12.303, α 66.2, β 71.7, γ 71.5
Na 0.114 0.616 0.887
Na 0.946 0.626 0.210
Na 0.365 0.872 0.635
Na 0.199 0.872 0.965
Na 0.781 0.623 0.545
Na 0.615 0.617 0.887
Na 0.027 0.878 0.292
Na 0.864 0.874 0.631
Na 0.454 0.617 0.212
Na 0.285 0.617 0.547
Na 0.948 0.121 0.711
Na 0.037 0.374 0.785
Na 0.537 0.361 0.799
Li 0.718 0.866 0.953
Li 0.204 0.367 0.468
Li 0.603 0.120 0.404
Li 0.458 0.116 0.717
Li 0.692 0.366 0.470
Cu 0.597 0.323 0.151
Cu 0.491 0.061 0.076
Cu 0.011 0.145 0.044
Cu 0.133 0.346 0.149
Ag 0.543 0.865 0.301
Ag 0.118 0.118 0.389
Cl 0.281 0.622 0.049
Cl 0.026 0.872 0.799
Cl 0.533 0.880 0.798
Cl 0.774 0.644 0.040
Cl 0.949 0.623 0.712
Cl 0.692 0.885 0.461
Cl 0.202 0.873 0.462
Cl 0.450 0.619 0.715
Cl 0.618 0.610 0.384
Cl 0.369 0.884 0.127
Cl 0.853 0.880 0.123
Cl 0.117 0.618 0.381
Cl 0.294 0.126 0.551
Cl 0.020 0.371 0.324
Cl 0.518 0.361 0.323
Cl 0.763 0.128 0.548
Cl 0.915 0.131 0.233
Cl 0.713 0.364 0.956
Cl 0.201 0.362 0.960
Cl 0.442 0.142 0.219
Cl 0.612 0.108 0.873
Cl 0.377 0.361 0.623
Cl 0.871 0.370 0.619
Cl 0.132 0.124 0.867
Na has 6 Cl at 2.70–2.91 Å; Li has 6 Cl at 2.42–2.88 Å; Cu has 2 or 3 Cl at 2.16–2.56 Å; Ag has 6 Cl at 2.67–3.02 Å.
Volume 20.51 Å³/atom. Energy +0.5 meV/atom.
By those neighbours, the Na polyhedra share corners and edges with one another and form a three-dimensional network; the Li polyhedra share edges with one another and form chains; the Cu polyhedra share corners with one another and form isolated groups; the Ag polyhedra share edges with one another and form isolated groups. All the bonds between cations and anions together form a three-dimensional network.

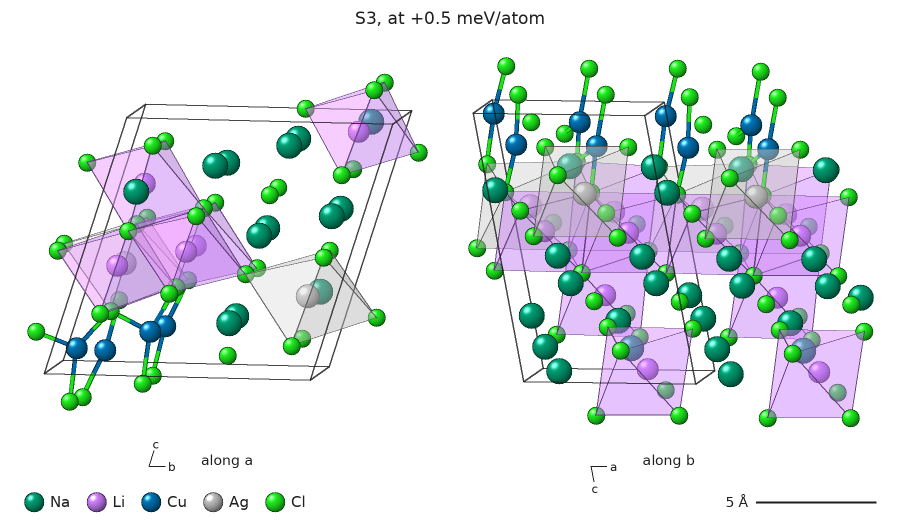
S3, at +0.5 meV/atom, seen along a (left) and along b (right), with its conventional cell outlined. Polyhedra are drawn round Li and Ag, and the bonds of Na are left out.

S4, with 48 atoms in the cell that was calculated:
P1; a 7.772, b 12.168, c 12.276, α 66.3, β 71.5, γ 71.7
Na 0.885 0.131 0.366
Na 0.051 0.135 0.028
Na 0.970 0.380 0.451
Na 0.214 0.127 0.706
Na 0.380 0.137 0.362
Na 0.295 0.388 0.782
Na 0.463 0.383 0.453
Na 0.549 0.141 0.028
Na 0.718 0.129 0.703
Na 0.635 0.873 0.618
Na 0.798 0.882 0.287
Na 0.550 0.633 0.532
Na 0.707 0.632 0.207
Li 0.817 0.378 0.768
Li 0.048 0.630 0.533
Li 0.137 0.887 0.603
Li 0.213 0.630 0.216
Li 0.289 0.878 0.291
Cu 0.112 0.655 0.863
Cu 0.700 0.869 0.954
Cu 0.249 0.841 0.960
Cu 0.608 0.576 0.890
Ag 0.637 0.384 0.119
Ag 0.134 0.390 0.104
Cl 0.954 0.394 0.945
Cl 0.716 0.132 0.200
Cl 0.216 0.133 0.198
Cl 0.474 0.401 0.938
Cl 0.298 0.396 0.276
Cl 0.054 0.124 0.534
Cl 0.549 0.131 0.532
Cl 0.799 0.385 0.285
Cl 0.637 0.384 0.618
Cl 0.383 0.136 0.865
Cl 0.875 0.156 0.859
Cl 0.124 0.391 0.616
Cl 0.982 0.875 0.451
Cl 0.738 0.620 0.690
Cl 0.205 0.644 0.681
Cl 0.450 0.883 0.446
Cl 0.294 0.875 0.766
Cl 0.046 0.643 0.052
Cl 0.518 0.654 0.039
Cl 0.822 0.876 0.769
Cl 0.605 0.884 0.134
Cl 0.362 0.638 0.368
Cl 0.897 0.633 0.369
Cl 0.139 0.876 0.135
Na has 6 Cl at 2.70–2.87 Å; Li has 6 Cl at 2.43–2.83 Å; Cu has 2 or 3 Cl at 2.15–2.45 Å; Ag has 6 Cl at 2.70–2.95 Å.
Volume 20.52 Å³/atom. Energy +0.5 meV/atom.
By those neighbours, the Na polyhedra share corners and edges with one another and form a three-dimensional network; the Li polyhedra share edges with one another and form isolated groups; no two Cu share an anion; the Ag polyhedra share edges with one another and form chains. All the bonds between cations and anions together form a three-dimensional network.

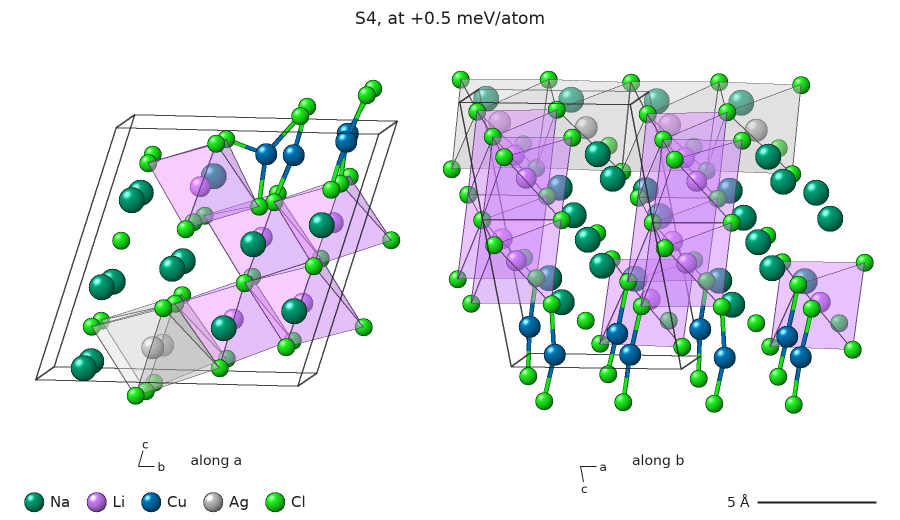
S4, at +0.5 meV/atom, seen along a (left) and along b (right), with its conventional cell outlined. Polyhedra are drawn round Li and Ag, and the bonds of Na are left out.

S5, with 48 atoms in the cell that was calculated:
P1; a 7.772, b 12.160, c 12.273, α 101.7, β 108.3, γ 108.5
Na 0.996 0.616 0.112
Na 0.840 0.622 0.789
Na 0.496 0.870 0.366
Na 0.842 0.879 0.034
Na 0.168 0.623 0.453
Na 0.492 0.615 0.109
Na 0.679 0.881 0.711
Na 0.997 0.869 0.363
Na 0.335 0.623 0.791
Na 0.665 0.615 0.449
Na 0.834 0.120 0.285
Na 0.659 0.359 0.195
Na 0.335 0.372 0.535
Li 0.328 0.866 0.047
Li 0.830 0.364 0.533
Li 0.487 0.120 0.597
Li 0.336 0.121 0.277
Li 0.175 0.373 0.222
Cu 0.266 0.304 0.840
Cu 0.414 0.053 0.920
Cu 0.006 0.183 0.967
Cu 0.760 0.332 0.858
Ag 0.153 0.860 0.693
Ag 0.988 0.117 0.604
Cl 0.671 0.625 0.951
Cl 0.660 0.871 0.199
Cl 0.177 0.880 0.202
Cl 0.181 0.644 0.960
Cl 0.832 0.618 0.282
Cl 0.340 0.884 0.541
Cl 0.831 0.871 0.533
Cl 0.329 0.609 0.283
Cl 0.505 0.627 0.621
Cl 0.502 0.884 0.876
Cl 0.024 0.881 0.871
Cl 0.990 0.606 0.612
Cl 0.651 0.129 0.448
Cl 0.148 0.371 0.687
Cl 0.669 0.362 0.683
Cl 0.180 0.120 0.450
Cl 0.821 0.128 0.770
Cl 0.323 0.360 0.038
Cl 0.866 0.364 0.053
Cl 0.363 0.144 0.779
Cl 0.488 0.106 0.123
Cl 0.493 0.361 0.364
Cl 0.000 0.370 0.369
Cl 0.034 0.134 0.137
Na has 6 Cl at 2.70–2.87 Å; Li has 6 Cl at 2.42–2.85 Å; Cu has 2 or 3 Cl at 2.17–2.45 Å; Ag has 6 Cl at 2.67–3.09 Å.
Volume 20.49 Å³/atom. Energy +0.5 meV/atom.
By those neighbours, the Na polyhedra share corners and edges with one another and form a three-dimensional network; the Li polyhedra share corners and edges with one another and form chains; the Cu polyhedra share corners with one another and form isolated groups; the Ag polyhedra share edges with one another and form isolated groups. All the bonds between cations and anions together form a three-dimensional network.

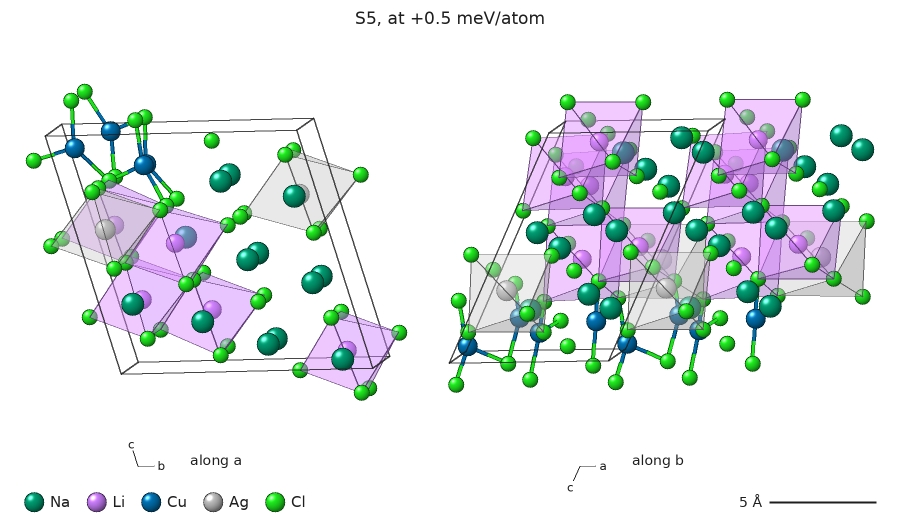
S5, at +0.5 meV/atom, seen along a (left) and along b (right), with its conventional cell outlined. Polyhedra are drawn round Li and Ag, and the bonds of Na are left out.

S6, with 48 atoms in the cell that was calculated:
P1; a 7.745, b 12.171, c 12.291, α 101.9, β 108.2, γ 108.4
Na 0.271 0.381 0.890
Na 0.428 0.373 0.210
Na 0.763 0.123 0.635
Na 0.924 0.122 0.966
Na 0.593 0.371 0.545
Na 0.766 0.377 0.887
Na 0.087 0.116 0.291
Na 0.262 0.121 0.632
Na 0.925 0.374 0.212
Na 0.096 0.379 0.548
Na 0.927 0.874 0.713
Na 0.584 0.621 0.784
Na 0.103 0.635 0.800
Li 0.433 0.129 0.952
Li 0.429 0.627 0.466
Li 0.275 0.873 0.401
Li 0.423 0.875 0.716
Li 0.932 0.629 0.470
Cu 0.034 0.657 0.147
Cu 0.342 0.937 0.077
Cu 0.784 0.840 0.041
Cu 0.489 0.677 0.159
Ag 0.607 0.132 0.303
Ag 0.768 0.877 0.394
Cl 0.094 0.372 0.049
Cl 0.101 0.123 0.800
Cl 0.584 0.114 0.797
Cl 0.581 0.351 0.040
Cl 0.426 0.372 0.712
Cl 0.422 0.109 0.458
Cl 0.928 0.122 0.466
Cl 0.930 0.377 0.716
Cl 0.769 0.386 0.385
Cl 0.743 0.114 0.128
Cl 0.260 0.111 0.123
Cl 0.263 0.376 0.382
Cl 0.577 0.868 0.549
Cl 0.596 0.624 0.322
Cl 0.109 0.632 0.324
Cl 0.108 0.867 0.549
Cl 0.939 0.863 0.231
Cl 0.918 0.630 0.954
Cl 0.439 0.638 0.965
Cl 0.402 0.851 0.221
Cl 0.272 0.888 0.875
Cl 0.259 0.634 0.623
Cl 0.758 0.625 0.619
Cl 0.732 0.871 0.866
Na has 6 Cl at 2.70–2.86 Å; Li has 6 Cl at 2.42–2.84 Å; Cu has 2 or 3 Cl at 2.16–2.47 Å; Ag has 6 Cl at 2.67–3.06 Å.
Volume 20.48 Å³/atom. Energy +0.6 meV/atom.
By those neighbours, the Na polyhedra share corners and edges with one another and form a three-dimensional network; the Li polyhedra share edges with one another and form chains; the Cu polyhedra share corners with one another and form isolated groups; the Ag polyhedra share edges with one another and form isolated groups. All the bonds between cations and anions together form a three-dimensional network.

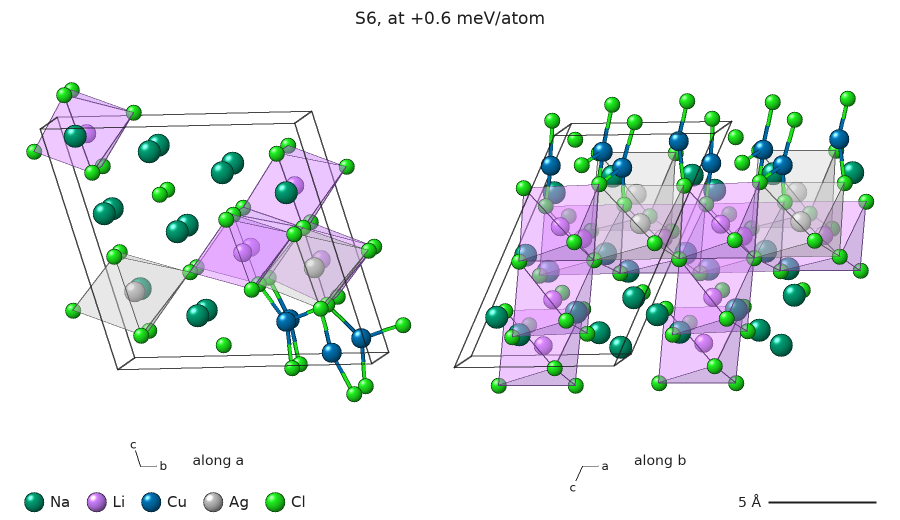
S6, at +0.6 meV/atom, seen along a (left) and along b (right), with its conventional cell outlined. Polyhedra are drawn round Li and Ag, and the bonds of Na are left out.

S7, with 48 atoms in the cell that was calculated:
P1; a 7.746, b 12.182, c 12.296, α 101.9, β 108.2, γ 108.4
Na 0.266 0.384 0.884
Na 0.425 0.375 0.208
Na 0.760 0.128 0.631
Na 0.924 0.128 0.962
Na 0.592 0.377 0.541
Na 0.765 0.383 0.884
Na 0.087 0.123 0.288
Na 0.260 0.126 0.628
Na 0.924 0.380 0.208
Na 0.094 0.384 0.544
Na 0.926 0.880 0.707
Na 0.585 0.627 0.782
Na 0.098 0.640 0.796
Li 0.432 0.135 0.949
Li 0.423 0.633 0.465
Li 0.274 0.881 0.396
Li 0.420 0.882 0.711
Li 0.936 0.635 0.467
Cu 0.058 0.669 0.146
Cu 0.343 0.938 0.071
Cu 0.809 0.857 0.040
Cu 0.512 0.655 0.146
Ag 0.603 0.136 0.299
Ag 0.757 0.882 0.385
Cl 0.094 0.378 0.046
Cl 0.099 0.129 0.796
Cl 0.583 0.120 0.794
Cl 0.578 0.357 0.037
Cl 0.425 0.378 0.709
Cl 0.421 0.116 0.455
Cl 0.927 0.128 0.462
Cl 0.928 0.382 0.712
Cl 0.768 0.391 0.382
Cl 0.743 0.121 0.124
Cl 0.258 0.115 0.119
Cl 0.261 0.382 0.379
Cl 0.574 0.874 0.546
Cl 0.601 0.630 0.321
Cl 0.111 0.637 0.320
Cl 0.105 0.872 0.544
Cl 0.939 0.869 0.228
Cl 0.918 0.636 0.952
Cl 0.433 0.640 0.958
Cl 0.400 0.858 0.220
Cl 0.271 0.894 0.871
Cl 0.257 0.639 0.620
Cl 0.755 0.631 0.616
Cl 0.733 0.877 0.861
Na has 6 Cl at 2.70–2.87 Å; Li has 6 Cl at 2.43–2.82 Å; Cu has 2 or 3 Cl at 2.15–2.46 Å; Ag has 6 Cl at 2.68–3.03 Å.
Volume 20.51 Å³/atom. Energy +0.6 meV/atom.
By those neighbours, the Na polyhedra share corners and edges with one another and form a three-dimensional network; the Li polyhedra share edges with one another and form chains; no two Cu share an anion; the Ag polyhedra share edges with one another and form isolated groups. All the bonds between cations and anions together form a three-dimensional network.

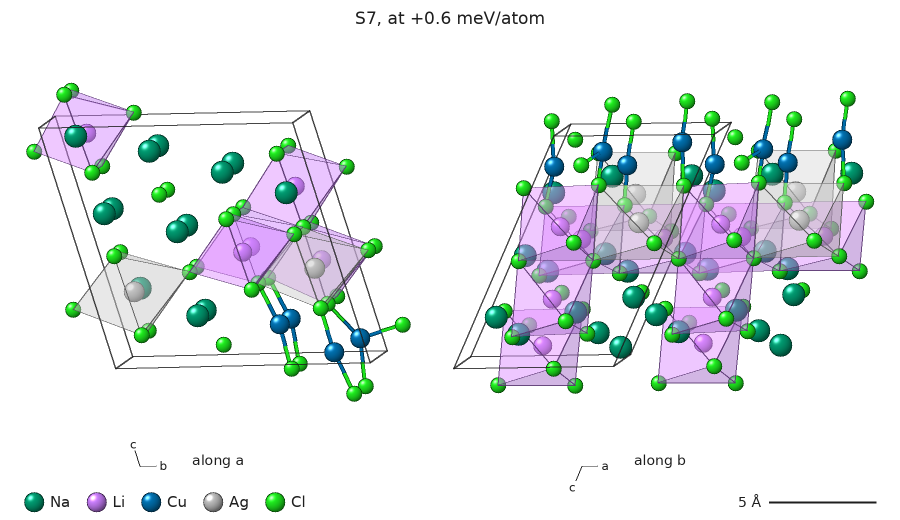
S7, at +0.6 meV/atom, seen along a (left) and along b (right), with its conventional cell outlined. Polyhedra are drawn round Li and Ag, and the bonds of Na are left out.

S8, with 48 atoms in the cell that was calculated:
P1; a 7.736, b 12.176, c 12.300, α 101.8, β 108.2, γ 108.4
Na 0.274 0.381 0.898
Na 0.430 0.371 0.217
Na 0.765 0.123 0.643
Na 0.928 0.120 0.973
Na 0.596 0.372 0.553
Na 0.769 0.377 0.894
Na 0.091 0.114 0.298
Na 0.264 0.120 0.639
Na 0.928 0.374 0.219
Na 0.100 0.379 0.555
Na 0.930 0.873 0.720
Na 0.587 0.620 0.791
Na 0.107 0.635 0.808
Li 0.426 0.129 0.954
Li 0.433 0.627 0.473
Li 0.277 0.872 0.409
Li 0.426 0.875 0.725
Li 0.936 0.630 0.477
Cu 0.044 0.661 0.155
Cu 0.393 0.949 0.088
Cu 0.792 0.837 0.048
Cu 0.494 0.679 0.167
Ag 0.609 0.136 0.316
Ag 0.769 0.877 0.400
Cl 0.096 0.370 0.056
Cl 0.103 0.123 0.807
Cl 0.587 0.114 0.805
Cl 0.584 0.350 0.047
Cl 0.429 0.372 0.720
Cl 0.424 0.109 0.467
Cl 0.931 0.122 0.472
Cl 0.933 0.377 0.723
Cl 0.773 0.387 0.393
Cl 0.743 0.110 0.136
Cl 0.267 0.111 0.131
Cl 0.264 0.375 0.388
Cl 0.580 0.868 0.557
Cl 0.600 0.623 0.328
Cl 0.115 0.633 0.331
Cl 0.110 0.866 0.556
Cl 0.944 0.862 0.239
Cl 0.921 0.629 0.962
Cl 0.443 0.637 0.972
Cl 0.408 0.852 0.227
Cl 0.276 0.888 0.881
Cl 0.262 0.633 0.630
Cl 0.760 0.625 0.626
Cl 0.736 0.870 0.874
Na has 6 Cl at 2.70–2.87 Å; Li has 6 Cl at 2.42–2.86 Å; Cu has 2 to 4 Cl at 2.17–2.58 Å; Ag has 6 Cl at 2.67–3.09 Å.
Volume 20.48 Å³/atom. Energy +0.6 meV/atom.
By those neighbours, the Na polyhedra share corners and edges with one another and form a three-dimensional network; the Li polyhedra share edges with one another and form chains; the Cu polyhedra share corners with one another and form isolated groups; the Ag polyhedra share edges with one another and form isolated groups. All the bonds between cations and anions together form a three-dimensional network.

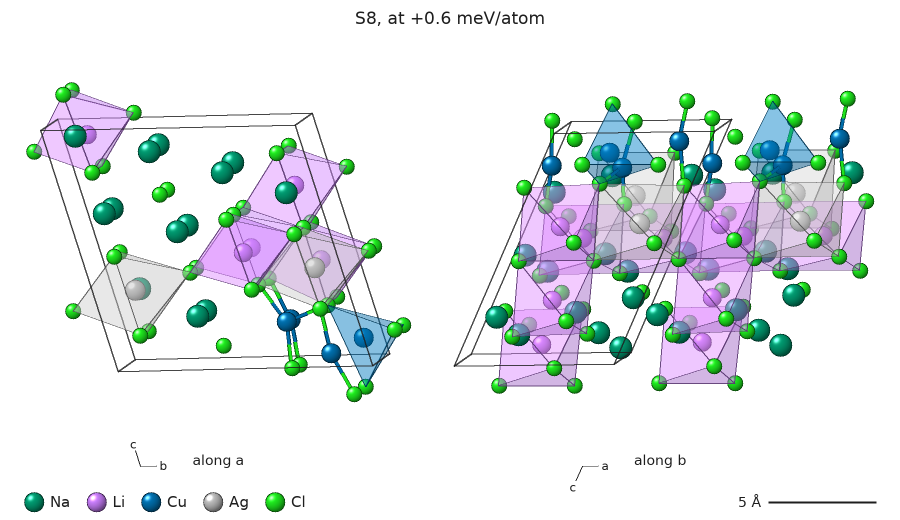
S8, at +0.6 meV/atom, seen along a (left) and along b (right), with its conventional cell outlined. Polyhedra are drawn round Li, Cu and Ag where four to nine neighbours enclose it, and the bonds of Na are left out.

S9, with 48 atoms in the cell that was calculated:
P1; a 7.749, b 12.204, c 12.294, α 66.0, β 71.7, γ 71.8
Na 0.217 0.611 0.877
Na 0.049 0.616 0.215
Na 0.295 0.868 0.960
Na 0.131 0.867 0.293
Na 0.876 0.620 0.544
Na 0.967 0.861 0.625
Na 0.796 0.865 0.961
Na 0.623 0.876 0.294
Na 0.462 0.876 0.615
Na 0.049 0.117 0.715
Na 0.538 0.122 0.714
Na 0.787 0.370 0.465
Na 0.633 0.367 0.793
Li 0.377 0.620 0.541
Li 0.875 0.125 0.045
Li 0.281 0.373 0.481
Li 0.122 0.368 0.795
Li 0.387 0.114 0.036
Cu 0.766 0.430 0.102
Cu 0.491 0.179 0.342
Cu 0.950 0.131 0.362
Cu 0.234 0.344 0.139
Ag 0.705 0.619 0.867
Ag 0.534 0.621 0.212
Cl 0.387 0.613 0.044
Cl 0.962 0.871 0.125
Cl 0.461 0.877 0.121
Cl 0.883 0.606 0.049
Cl 0.052 0.604 0.714
Cl 0.629 0.868 0.791
Cl 0.131 0.865 0.793
Cl 0.539 0.616 0.702
Cl 0.703 0.617 0.378
Cl 0.300 0.845 0.466
Cl 0.799 0.869 0.458
Cl 0.221 0.605 0.388
Cl 0.208 0.125 0.882
Cl 0.138 0.364 0.316
Cl 0.633 0.351 0.301
Cl 0.710 0.117 0.882
Cl 0.875 0.118 0.551
Cl 0.824 0.358 0.950
Cl 0.299 0.356 0.951
Cl 0.376 0.133 0.542
Cl 0.558 0.126 0.180
Cl 0.443 0.377 0.626
Cl 0.975 0.368 0.629
Cl 0.061 0.120 0.183
Na has 6 Cl at 2.69–2.86 Å; Li has 6 Cl at 2.45–2.94 Å; Cu has 2 or 3 Cl at 2.14–2.47 Å; Ag has 6 Cl at 2.69–2.94 Å.
Volume 20.53 Å³/atom. Energy +0.6 meV/atom.
By those neighbours, the Na polyhedra share corners and edges with one another and form a three-dimensional network; the Li polyhedra share edges with one another and form chains; the Cu polyhedra share corners with one another and form isolated groups; the Ag polyhedra share edges with one another and form isolated groups. All the bonds between cations and anions together form a three-dimensional network.

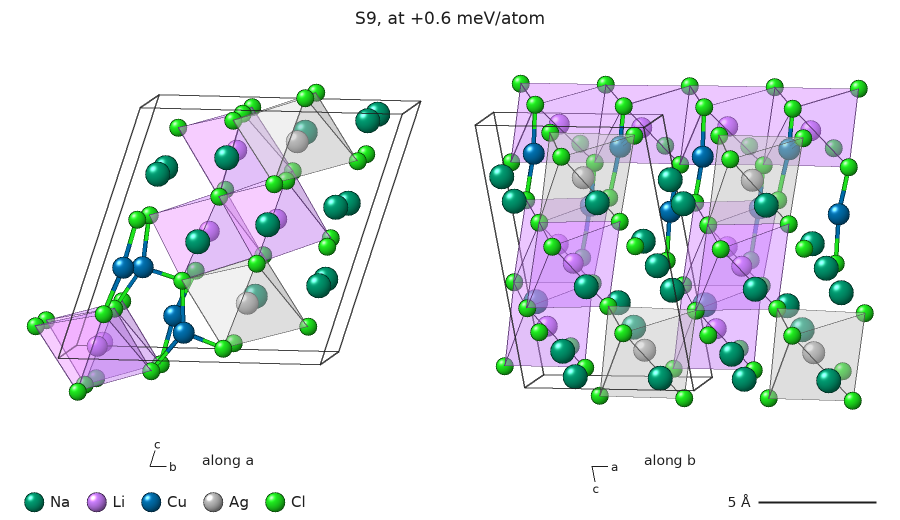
S9, at +0.6 meV/atom, seen along a (left) and along b (right), with its conventional cell outlined. Polyhedra are drawn round Li and Ag, and the bonds of Na are left out.

S10, with 48 atoms in the cell that was calculated:
P1; a 7.770, b 12.185, c 12.317, α 101.9, β 108.4, γ 108.4
Na 0.748 0.129 0.629
Na 0.918 0.132 0.968
Na 0.579 0.382 0.543
Na 0.075 0.128 0.288
Na 0.249 0.135 0.632
Na 0.079 0.381 0.542
Na 0.422 0.144 0.969
Na 0.577 0.129 0.290
Na 0.744 0.873 0.375
Na 0.243 0.873 0.380
Na 0.419 0.883 0.712
Na 0.913 0.631 0.462
Na 0.082 0.632 0.789
Li 0.414 0.382 0.228
Li 0.918 0.382 0.232
Li 0.896 0.872 0.704
Li 0.409 0.626 0.456
Li 0.561 0.627 0.770
Cu 0.041 0.576 0.106
Cu 0.294 0.866 0.036
Cu 0.812 0.816 0.023
Cu 0.530 0.585 0.104
Ag 0.247 0.383 0.881
Ag 0.745 0.387 0.883
Cl 0.099 0.397 0.055
Cl 0.080 0.131 0.796
Cl 0.586 0.137 0.799
Cl 0.601 0.403 0.060
Cl 0.424 0.396 0.717
Cl 0.414 0.131 0.464
Cl 0.915 0.132 0.462
Cl 0.916 0.385 0.714
Cl 0.746 0.384 0.375
Cl 0.765 0.161 0.137
Cl 0.266 0.160 0.138
Cl 0.252 0.391 0.376
Cl 0.585 0.870 0.546
Cl 0.570 0.618 0.299
Cl 0.098 0.619 0.306
Cl 0.075 0.880 0.553
Cl 0.922 0.879 0.222
Cl 0.927 0.649 0.960
Cl 0.444 0.648 0.947
Cl 0.415 0.878 0.222
Cl 0.224 0.886 0.860
Cl 0.260 0.631 0.625
Cl 0.735 0.636 0.627
Cl 0.752 0.874 0.859
Na has 6 Cl at 2.67–2.89 Å; Li has 5 or 6 Cl at 2.41–2.94 Å (uncounted ones from 2.95); Cu has 2 or 3 Cl at 2.13–2.54 Å; Ag has 6 Cl at 2.72–2.90 Å.
Volume 20.58 Å³/atom. Energy +0.7 meV/atom.
By those neighbours, the Na polyhedra share corners and edges with one another and form a three-dimensional network; the Li polyhedra share corners and edges with one another and form chains; the Cu polyhedra share corners with one another and form isolated groups; the Ag polyhedra share edges with one another and form chains. All the bonds between cations and anions together form a three-dimensional network.

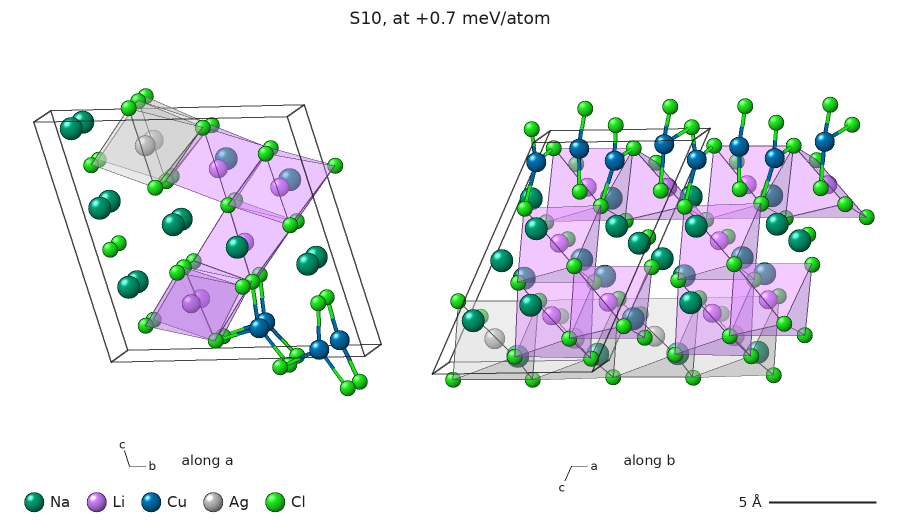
S10, at +0.7 meV/atom, seen along a (left) and along b (right), with its conventional cell outlined. Polyhedra are drawn round Li and Ag, and the bonds of Na are left out.

S11, with 48 atoms in the cell that was calculated:
P1; a 7.762, b 12.258, c 12.266, α 101.9, β 108.4, γ 108.4
Na 0.334 0.384 0.211
Na 0.831 0.132 0.958
Na 0.997 0.132 0.293
Na 0.495 0.376 0.541
Na 0.660 0.375 0.869
Na 0.166 0.133 0.624
Na 0.336 0.133 0.959
Na 0.500 0.125 0.293
Na 0.660 0.124 0.618
Na 0.831 0.878 0.712
Na 0.995 0.880 0.035
Na 0.838 0.626 0.466
Na 0.000 0.628 0.788
Li 0.996 0.372 0.542
Li 0.331 0.620 0.474
Li 0.342 0.880 0.716
Li 0.483 0.624 0.782
Li 0.498 0.884 0.031
Cu 0.907 0.623 0.123
Cu 0.382 0.846 0.360
Cu 0.921 0.872 0.372
Cu 0.430 0.645 0.134
Ag 0.170 0.384 0.881
Ag 0.832 0.380 0.207
Cl 0.998 0.384 0.042
Cl 0.166 0.131 0.125
Cl 0.657 0.118 0.119
Cl 0.506 0.385 0.045
Cl 0.326 0.390 0.708
Cl 0.493 0.121 0.786
Cl 0.997 0.128 0.791
Cl 0.838 0.380 0.703
Cl 0.678 0.380 0.380
Cl 0.847 0.147 0.464
Cl 0.327 0.127 0.456
Cl 0.165 0.391 0.384
Cl 0.644 0.873 0.870
Cl 0.500 0.635 0.316
Cl 0.029 0.642 0.312
Cl 0.180 0.879 0.871
Cl 0.021 0.877 0.558
Cl 0.807 0.627 0.939
Cl 0.348 0.643 0.948
Cl 0.485 0.867 0.553
Cl 0.331 0.872 0.186
Cl 0.182 0.628 0.627
Cl 0.650 0.628 0.628
Cl 0.810 0.877 0.190
Na has 6 Cl at 2.70–2.84 Å; Li has 6 Cl at 2.46–2.80 Å; Cu has 2 Cl at 2.14–2.18 Å; Ag has 6 Cl at 2.71–2.88 Å.
Volume 20.60 Å³/atom. Energy +0.7 meV/atom.
By those neighbours, the Na polyhedra share corners and edges with one another and form a three-dimensional network; the Li polyhedra share corners and edges with one another and form isolated groups; no two Cu share an anion; the Ag polyhedra share corners with one another and form chains. All the bonds between cations and anions together form a three-dimensional network.

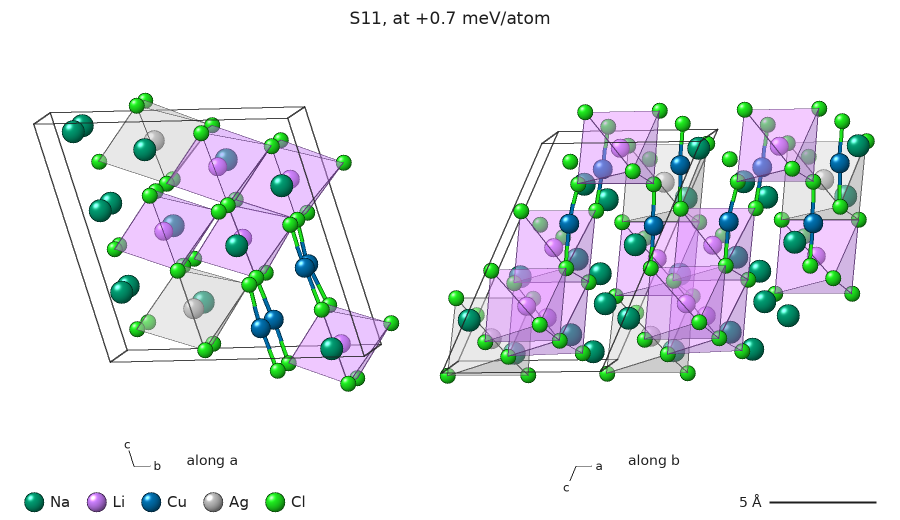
S11, at +0.7 meV/atom, seen along a (left) and along b (right), with its conventional cell outlined. Polyhedra are drawn round Li and Ag, and the bonds of Na are left out.

S12, with 48 atoms in the cell that was calculated:
P1; a 7.783, b 12.210, c 12.286, α 66.1, β 71.6, γ 71.6
Na 0.211 0.621 0.872
Na 0.046 0.618 0.208
Na 0.296 0.873 0.954
Na 0.131 0.870 0.290
Na 0.877 0.623 0.538
Na 0.711 0.625 0.868
Na 0.967 0.869 0.619
Na 0.796 0.870 0.955
Na 0.622 0.877 0.290
Na 0.460 0.878 0.614
Na 0.881 0.122 0.035
Na 0.543 0.127 0.704
Na 0.631 0.373 0.783
Li 0.372 0.625 0.539
Li 0.050 0.124 0.711
Li 0.283 0.382 0.473
Li 0.133 0.374 0.782
Li 0.384 0.118 0.030
Cu 0.712 0.377 0.125
Cu 0.438 0.160 0.356
Cu 0.975 0.139 0.367
Cu 0.213 0.352 0.129
Ag 0.545 0.619 0.203
Ag 0.788 0.377 0.462
Cl 0.380 0.619 0.039
Cl 0.962 0.870 0.124
Cl 0.457 0.887 0.114
Cl 0.877 0.618 0.042
Cl 0.058 0.611 0.704
Cl 0.629 0.874 0.784
Cl 0.126 0.883 0.785
Cl 0.539 0.621 0.700
Cl 0.700 0.620 0.376
Cl 0.300 0.852 0.461
Cl 0.797 0.875 0.453
Cl 0.221 0.610 0.380
Cl 0.209 0.131 0.866
Cl 0.134 0.367 0.309
Cl 0.608 0.354 0.315
Cl 0.715 0.124 0.868
Cl 0.887 0.125 0.556
Cl 0.814 0.375 0.941
Cl 0.296 0.360 0.941
Cl 0.353 0.135 0.550
Cl 0.536 0.131 0.182
Cl 0.441 0.382 0.621
Cl 0.980 0.365 0.629
Cl 0.067 0.128 0.187
Na has 6 Cl at 2.71–2.87 Å; Li has 6 Cl at 2.47–2.72 Å; Cu has 2 Cl at 2.14–2.18 Å; Ag has 6 Cl at 2.65–2.93 Å.
Volume 20.61 Å³/atom. Energy +0.7 meV/atom.
By those neighbours, the Na polyhedra share corners and edges with one another and form a three-dimensional network; the Li polyhedra share corners and edges with one another and form chains; no two Cu share an anion; the Ag polyhedra share edges with one another and form isolated groups. All the bonds between cations and anions together form a three-dimensional network.

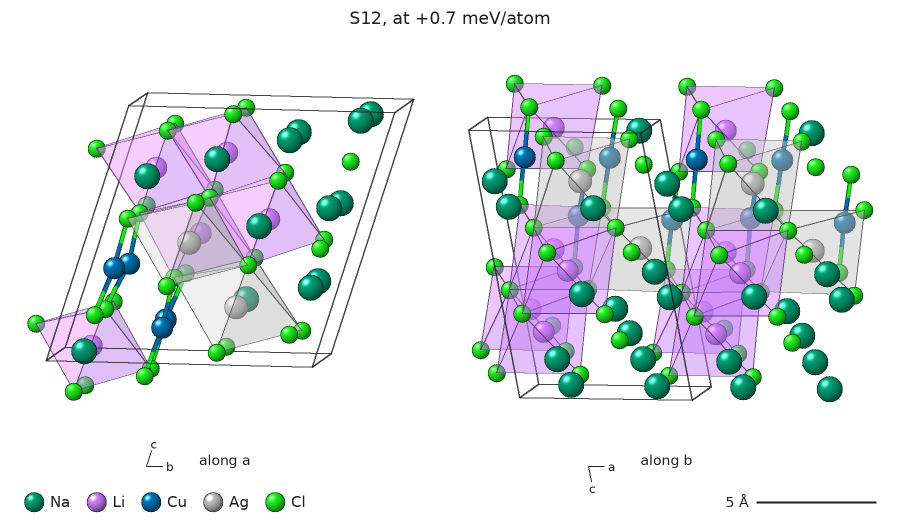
S12, at +0.7 meV/atom, seen along a (left) and along b (right), with its conventional cell outlined. Polyhedra are drawn round Li and Ag, and the bonds of Na are left out.

S13, with 48 atoms in the cell that was calculated:
P1; a 7.761, b 12.238, c 12.300, α 66.0, β 71.6, γ 71.6
Na 0.211 0.618 0.874
Na 0.043 0.621 0.209
Na 0.294 0.871 0.957
Na 0.129 0.871 0.290
Na 0.876 0.625 0.539
Na 0.711 0.620 0.872
Na 0.964 0.867 0.621
Na 0.793 0.868 0.958
Na 0.621 0.879 0.289
Na 0.460 0.876 0.615
Na 0.043 0.122 0.712
Na 0.536 0.125 0.711
Na 0.629 0.372 0.785
Li 0.371 0.626 0.539
Li 0.883 0.116 0.036
Li 0.283 0.382 0.470
Li 0.128 0.375 0.786
Li 0.381 0.117 0.033
Cu 0.717 0.367 0.126
Cu 0.463 0.158 0.349
Cu 0.952 0.137 0.360
Cu 0.211 0.356 0.131
Ag 0.543 0.621 0.203
Ag 0.787 0.378 0.463
Cl 0.378 0.618 0.041
Cl 0.957 0.880 0.120
Cl 0.456 0.885 0.117
Cl 0.876 0.616 0.044
Cl 0.055 0.610 0.707
Cl 0.627 0.873 0.787
Cl 0.127 0.872 0.789
Cl 0.539 0.620 0.701
Cl 0.698 0.622 0.377
Cl 0.298 0.852 0.461
Cl 0.795 0.874 0.453
Cl 0.220 0.611 0.381
Cl 0.203 0.129 0.880
Cl 0.132 0.367 0.311
Cl 0.609 0.359 0.312
Cl 0.707 0.122 0.880
Cl 0.871 0.124 0.548
Cl 0.817 0.364 0.943
Cl 0.293 0.361 0.945
Cl 0.369 0.134 0.543
Cl 0.555 0.131 0.175
Cl 0.439 0.380 0.623
Cl 0.976 0.372 0.626
Cl 0.054 0.127 0.180
Na has 6 Cl at 2.71–2.84 Å; Li has 6 Cl at 2.47–2.71 Å; Cu has 2 Cl at 2.14–2.18 Å; Ag has 6 Cl at 2.66–2.88 Å.
Volume 20.60 Å³/atom. Energy +0.7 meV/atom.
By those neighbours, the Na polyhedra share corners and edges with one another and form a three-dimensional network; the Li polyhedra share edges with one another and form chains; no two Cu share an anion; the Ag polyhedra share edges with one another and form isolated groups. All the bonds between cations and anions together form a three-dimensional network.

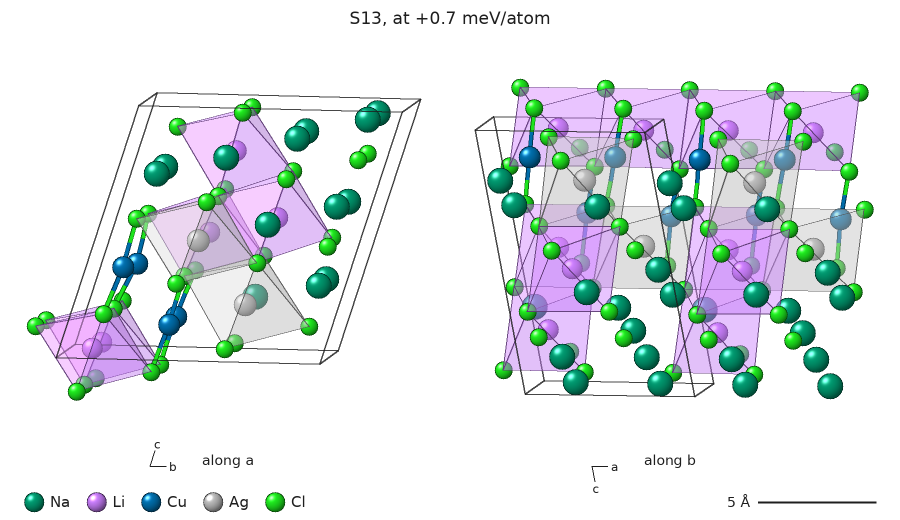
S13, at +0.7 meV/atom, seen along a (left) and along b (right), with its conventional cell outlined. Polyhedra are drawn round Li and Ag, and the bonds of Na are left out.

S14, with 48 atoms in the cell that was calculated:
P1; a 7.765, b 12.234, c 12.302, α 65.9, β 71.6, γ 71.6
Na 0.702 0.381 0.129
Na 0.872 0.379 0.794
Na 0.120 0.129 0.044
Na 0.286 0.128 0.711
Na 0.203 0.380 0.126
Na 0.449 0.132 0.381
Na 0.619 0.131 0.043
Na 0.537 0.374 0.464
Na 0.791 0.121 0.712
Na 0.953 0.123 0.386
Na 0.877 0.874 0.291
Na 0.371 0.876 0.289
Na 0.786 0.627 0.217
Li 0.045 0.373 0.458
Li 0.033 0.882 0.967
Li 0.132 0.616 0.531
Li 0.285 0.624 0.215
Li 0.529 0.882 0.968
Cu 0.206 0.634 0.872
Cu 0.957 0.841 0.652
Cu 0.459 0.862 0.642
Cu 0.693 0.640 0.874
Ag 0.369 0.377 0.796
Ag 0.627 0.620 0.539
Cl 0.036 0.381 0.960
Cl 0.957 0.117 0.883
Cl 0.456 0.117 0.882
Cl 0.537 0.383 0.958
Cl 0.358 0.389 0.294
Cl 0.286 0.126 0.213
Cl 0.787 0.127 0.214
Cl 0.875 0.379 0.300
Cl 0.711 0.377 0.625
Cl 0.619 0.124 0.548
Cl 0.116 0.146 0.540
Cl 0.196 0.387 0.620
Cl 0.209 0.871 0.122
Cl 0.805 0.636 0.692
Cl 0.281 0.633 0.689
Cl 0.707 0.877 0.122
Cl 0.542 0.874 0.454
Cl 0.121 0.637 0.056
Cl 0.595 0.637 0.059
Cl 0.045 0.864 0.459
Cl 0.859 0.868 0.826
Cl 0.437 0.627 0.375
Cl 0.974 0.619 0.378
Cl 0.360 0.872 0.822
Na has 6 Cl at 2.71–2.85 Å; Li has 6 Cl at 2.47–2.75 Å; Cu has 2 Cl at 2.14–2.17 Å; Ag has 6 Cl at 2.66–2.83 Å.
Volume 20.60 Å³/atom. Energy +0.7 meV/atom.
By those neighbours, the Na polyhedra share corners and edges with one another and form a three-dimensional network; the Li polyhedra share edges with one another and form chains; no two Cu share an anion; the Ag polyhedra share edges with one another and form isolated groups. All the bonds between cations and anions together form a three-dimensional network.

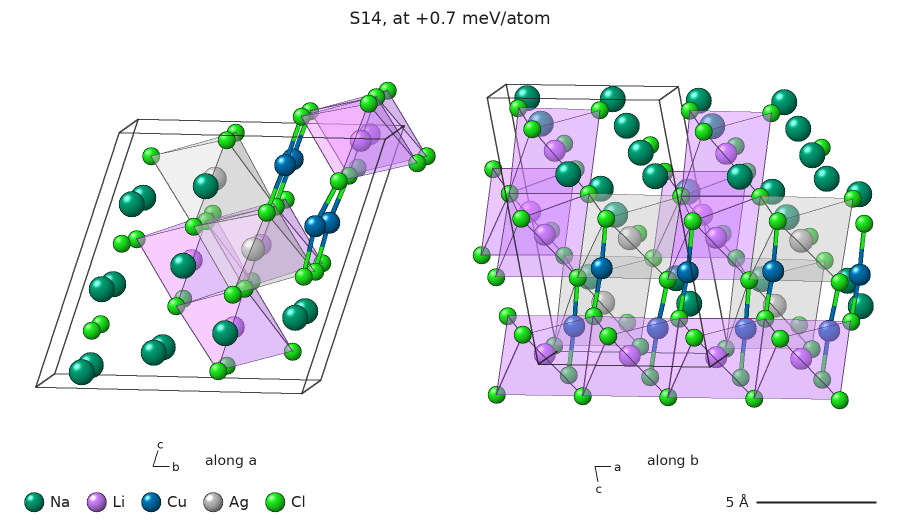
S14, at +0.7 meV/atom, seen along a (left) and along b (right), with its conventional cell outlined. Polyhedra are drawn round Li and Ag, and the bonds of Na are left out.

S15, with 48 atoms in the cell that was calculated:
P1; a 7.780, b 12.218, c 12.283, α 101.8, β 108.5, γ 108.4
Na 0.921 0.625 0.130
Na 0.748 0.621 0.792
Na 0.752 0.871 0.045
Na 0.582 0.870 0.710
Na 0.585 0.624 0.461
Na 0.416 0.618 0.126
Na 0.414 0.867 0.378
Na 0.248 0.869 0.044
Na 0.087 0.877 0.709
Na 0.926 0.877 0.385
Na 0.752 0.124 0.289
Na 0.749 0.375 0.536
Na 0.586 0.372 0.214
Li 0.090 0.627 0.463
Li 0.242 0.122 0.288
Li 0.085 0.116 0.972
Li 0.247 0.381 0.527
Li 0.094 0.375 0.220
Cu 0.153 0.356 0.869
Cu 0.191 0.157 0.642
Cu 0.677 0.129 0.630
Cu 0.666 0.361 0.874
Ag 0.250 0.613 0.797
Ag 0.585 0.117 0.967
Cl 0.585 0.619 0.961
Cl 0.923 0.881 0.881
Cl 0.419 0.873 0.879
Cl 0.080 0.618 0.958
Cl 0.241 0.611 0.295
Cl 0.586 0.872 0.212
Cl 0.091 0.883 0.215
Cl 0.761 0.621 0.299
Cl 0.923 0.621 0.623
Cl 0.243 0.854 0.540
Cl 0.750 0.875 0.545
Cl 0.400 0.610 0.618
Cl 0.940 0.129 0.132
Cl 0.560 0.365 0.691
Cl 0.079 0.357 0.685
Cl 0.401 0.122 0.132
Cl 0.564 0.123 0.444
Cl 0.241 0.363 0.057
Cl 0.774 0.369 0.061
Cl 0.097 0.134 0.449
Cl 0.254 0.131 0.818
Cl 0.937 0.379 0.376
Cl 0.398 0.366 0.373
Cl 0.778 0.128 0.814
Na has 6 Cl at 2.69–2.84 Å; Li has 6 Cl at 2.48–2.71 Å; Cu has 2 Cl at 2.14–2.18 Å; Ag has 6 Cl at 2.67–2.83 Å.
Volume 20.60 Å³/atom. Energy +0.8 meV/atom.
By those neighbours, the Na polyhedra share corners and edges with one another and form a three-dimensional network; the Li polyhedra share edges with one another and form isolated groups; no two Cu share an anion; the Ag polyhedra share corners with one another and form isolated groups. All the bonds between cations and anions together form a three-dimensional network.

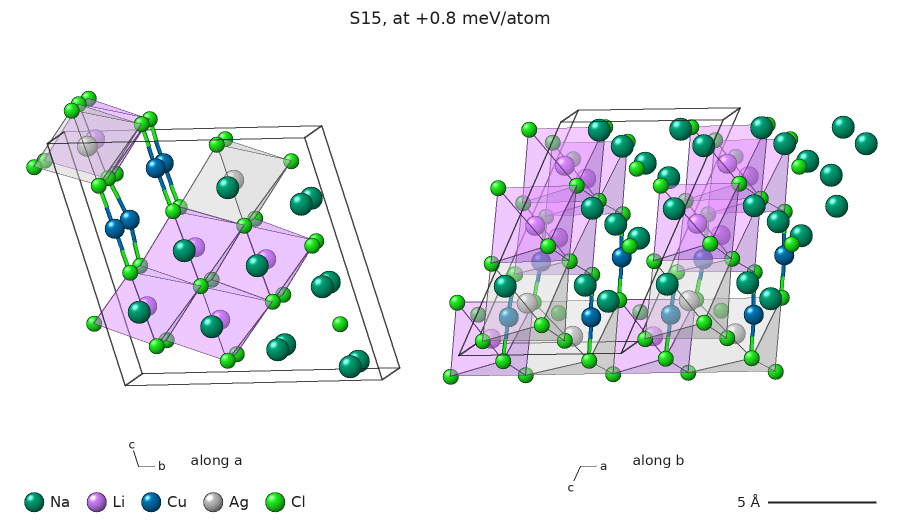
S15, at +0.8 meV/atom, seen along a (left) and along b (right), with its conventional cell outlined. Polyhedra are drawn round Li and Ag, and the bonds of Na are left out.

S16, with 48 atoms in the cell that was calculated:
P1; a 7.780, b 12.176, c 12.291, α 66.2, β 71.6, γ 71.4
Na 0.880 0.126 0.378
Na 0.045 0.131 0.039
Na 0.966 0.379 0.460
Na 0.212 0.124 0.717
Na 0.381 0.133 0.374
Na 0.291 0.385 0.793
Na 0.460 0.379 0.465
Na 0.549 0.138 0.038
Na 0.714 0.128 0.713
Na 0.632 0.869 0.631
Na 0.292 0.882 0.295
Na 0.549 0.631 0.542
Na 0.703 0.629 0.217
Li 0.813 0.377 0.777
Li 0.807 0.875 0.298
Li 0.039 0.631 0.542
Li 0.137 0.885 0.619
Li 0.210 0.626 0.228
Cu 0.110 0.650 0.872
Cu 0.735 0.869 0.963
Cu 0.239 0.830 0.973
Cu 0.608 0.571 0.905
Ag 0.633 0.374 0.133
Ag 0.129 0.388 0.113
Cl 0.946 0.391 0.956
Cl 0.718 0.118 0.215
Cl 0.212 0.137 0.206
Cl 0.471 0.397 0.950
Cl 0.295 0.392 0.287
Cl 0.053 0.120 0.543
Cl 0.545 0.128 0.545
Cl 0.794 0.381 0.295
Cl 0.634 0.382 0.628
Cl 0.380 0.133 0.877
Cl 0.872 0.154 0.868
Cl 0.120 0.389 0.626
Cl 0.961 0.871 0.461
Cl 0.734 0.615 0.704
Cl 0.202 0.642 0.689
Cl 0.463 0.880 0.459
Cl 0.291 0.873 0.777
Cl 0.042 0.637 0.060
Cl 0.508 0.653 0.052
Cl 0.825 0.874 0.778
Cl 0.636 0.881 0.143
Cl 0.362 0.629 0.380
Cl 0.891 0.637 0.376
Cl 0.112 0.873 0.144
Na has 6 Cl at 2.69–2.87 Å; Li has 6 Cl at 2.43–2.84 Å; Cu has 2 or 3 Cl at 2.14–2.59 Å; Ag has 6 Cl at 2.70–3.05 Å.
Volume 20.54 Å³/atom. Energy +0.8 meV/atom.
By those neighbours, the Na polyhedra share corners and edges with one another and form a three-dimensional network; the Li polyhedra share corners and edges with one another and form chains; the Cu polyhedra share corners with one another and form isolated groups; the Ag polyhedra share edges with one another and form chains. All the bonds between cations and anions together form a three-dimensional network.

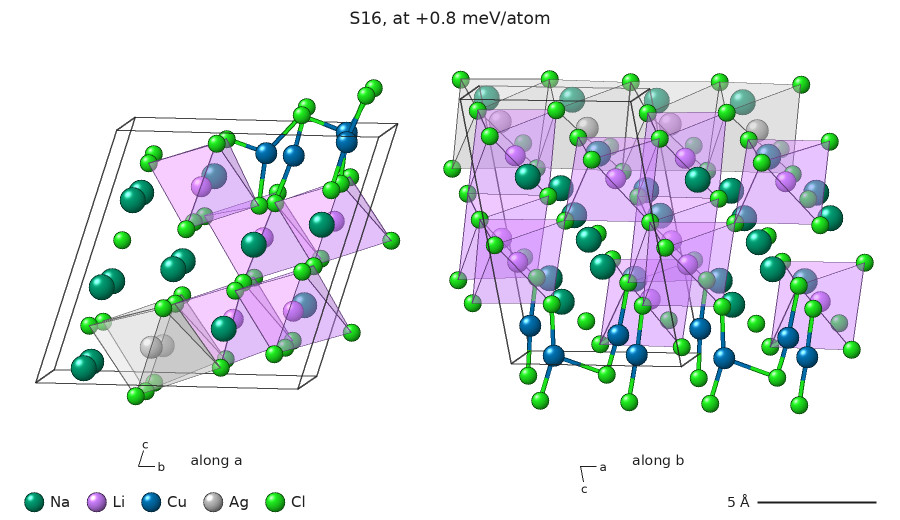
S16, at +0.8 meV/atom, seen along a (left) and along b (right), with its conventional cell outlined. Polyhedra are drawn round Li and Ag, and the bonds of Na are left out.

S2805, with 48 atoms in the cell that was calculated:
P1; a 9.454, b 9.482, c 12.203, α 75.7, β 75.7, γ 70.8
Na 0.455 0.710 0.914
Na 0.282 0.556 0.579
Na 0.538 0.793 0.584
Na 0.118 0.893 0.739
Na 0.957 0.714 0.415
Na 0.380 0.621 0.242
Na 0.952 0.219 0.911
Na 0.048 0.785 0.070
Na 0.052 0.295 0.582
Na 0.615 0.882 0.250
Na 0.878 0.118 0.243
Na 0.457 0.215 0.417
Na 0.285 0.060 0.078
Li 0.134 0.374 0.247
Li 0.211 0.464 0.904
Li 0.613 0.368 0.763
Li 0.855 0.605 0.779
Li 0.548 0.314 0.050
Cu 0.744 0.864 0.975
Cu 0.240 0.926 0.388
Cu 0.801 0.469 0.191
Cu 0.745 0.389 0.496
Ag 0.404 0.106 0.760
Ag 0.792 0.037 0.588
Cl 0.529 0.806 0.078
Cl 0.650 0.854 0.752
Cl 0.369 0.622 0.752
Cl 0.462 0.707 0.410
Cl 0.201 0.966 0.915
Cl 0.305 0.056 0.596
Cl 0.069 0.836 0.545
Cl 0.126 0.875 0.237
Cl 0.205 0.462 0.405
Cl 0.290 0.521 0.079
Cl 0.032 0.312 0.083
Cl 0.105 0.408 0.753
Cl 0.879 0.637 0.239
Cl 0.964 0.710 0.897
Cl 0.695 0.456 0.903
Cl 0.793 0.551 0.588
Cl 0.860 0.150 0.738
Cl 0.950 0.248 0.394
Cl 0.707 0.967 0.416
Cl 0.772 0.047 0.068
Cl 0.536 0.312 0.585
Cl 0.616 0.361 0.221
Cl 0.341 0.119 0.270
Cl 0.441 0.238 0.911
Na has 6 Cl at 2.68–2.95 Å; Li has 5 or 6 Cl at 2.40–2.85 Å; Cu has 3 or 4 Cl at 2.21–2.56 Å; Ag has 5 or 6 Cl at 2.61–3.12 Å.
Volume 20.51 Å³/atom. Energy +9.8 meV/atom.
By those neighbours, the Na polyhedra share corners and edges with one another and form a three-dimensional network; the Li polyhedra share corners and edges with one another and form chains; no two Cu share an anion; the Ag polyhedra share edges with one another and form isolated groups. All the bonds between cations and anions together form a three-dimensional network.

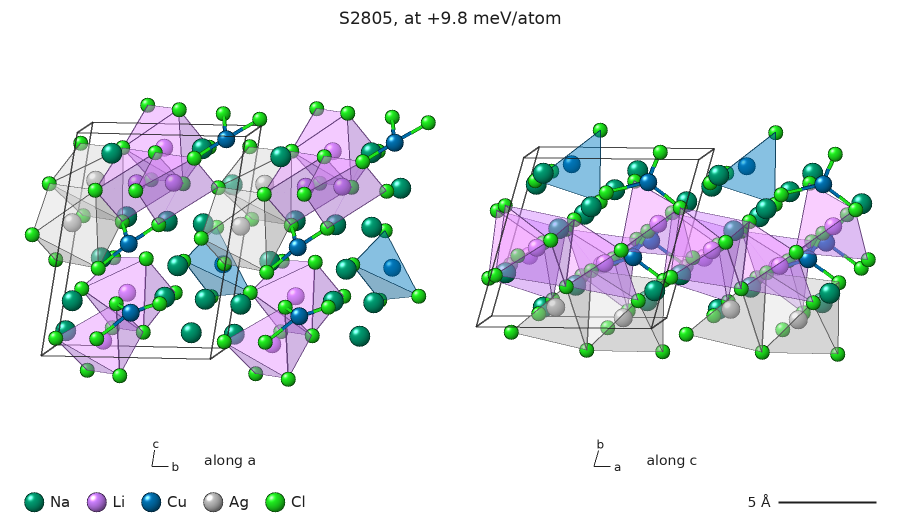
S2805, at +9.8 meV/atom, seen along a (left) and along c (right), with its conventional cell outlined. Polyhedra are drawn round Li, Cu and Ag where four to nine neighbours enclose it, and the bonds of Na are left out.

S3963, with 48 atoms in the cell that was calculated:
P1; a 8.769, b 11.038, c 11.653, α 103.8, β 98.7, γ 109.1
Na 0.332 0.830 0.474
Na 0.245 0.997 0.241
Na 0.738 0.006 0.741
Na 0.492 0.000 0.998
Na 0.989 0.993 0.495
Na 0.492 0.505 0.005
Na 0.664 0.163 0.492
Na 0.738 0.497 0.748
Na 0.901 0.159 0.242
Na 0.399 0.164 0.745
Na 0.327 0.329 0.480
Na 0.815 0.830 0.002
Na 0.253 0.508 0.247
Li 0.158 0.207 0.994
Li 0.909 0.680 0.216
Li 0.533 0.312 0.216
Li 0.187 0.666 0.008
Li 0.640 0.680 0.484
Cu 0.033 0.907 0.817
Cu 0.843 0.509 0.398
Cu 0.130 0.406 0.677
Cu 0.141 0.731 0.675
Ag 0.828 0.335 0.987
Ag 0.430 0.668 0.744
Cl 0.207 0.736 0.229
Cl 0.395 0.911 0.738
Cl 0.155 0.889 0.991
Cl 0.478 0.744 0.982
Cl 0.663 0.907 0.497
Cl 0.325 0.080 0.493
Cl 0.075 0.089 0.756
Cl 0.915 0.908 0.246
Cl 0.574 0.114 0.244
Cl 0.725 0.247 0.746
Cl 0.464 0.245 0.996
Cl 0.836 0.082 0.990
Cl 0.999 0.245 0.496
Cl 0.661 0.420 0.501
Cl 0.399 0.411 0.741
Cl 0.238 0.247 0.227
Cl 0.915 0.413 0.235
Cl 0.069 0.579 0.772
Cl 0.816 0.583 0.998
Cl 0.164 0.425 0.999
Cl 0.353 0.591 0.500
Cl 0.996 0.740 0.499
Cl 0.758 0.752 0.737
Cl 0.604 0.563 0.261
Na has 6 Cl at 2.68–2.92 Å; Li has 4 or 5 Cl at 2.39–2.79 Å; Cu has 3 Cl at 2.23–2.35 Å; Ag has 6 Cl at 2.62–3.08 Å.
Volume 20.88 Å³/atom. Energy +12.7 meV/atom.
By those neighbours, the Na polyhedra share corners and edges with one another and form a three-dimensional network; the Li polyhedra share corners and edges with one another and form chains; the Cu polyhedra share corners with one another and form isolated groups; no two Ag share an anion. All the bonds between cations and anions together form a three-dimensional network.

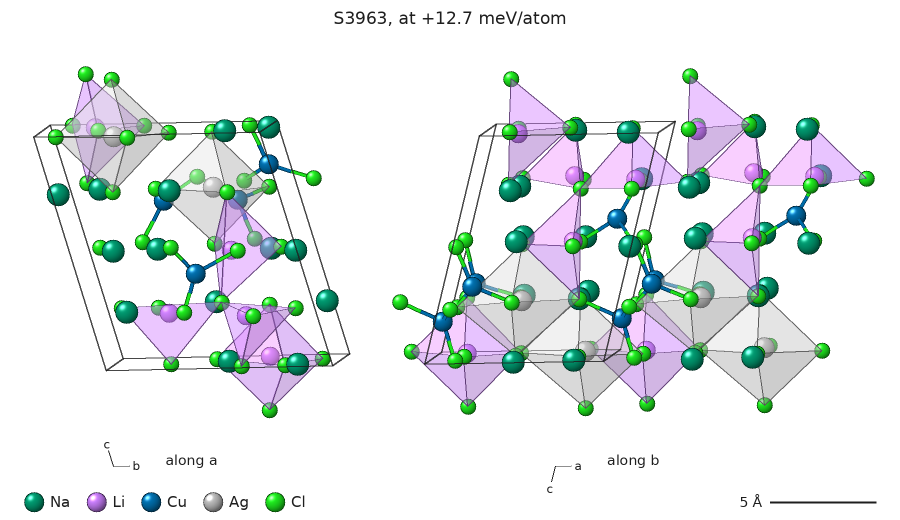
S3963, at +12.7 meV/atom, seen along a (left) and along b (right), with its conventional cell outlined. Polyhedra are drawn round Li and Ag, and the bonds of Na are left out.

S3979, with 48 atoms in the cell that was calculated:
P1; a 3.807, b 6.694, c 38.240, α 87.9, β 90.0, γ 88.0
Na 0.913 0.584 0.171
Na 0.073 0.651 0.585
Na 0.590 0.924 0.414
Na 0.948 0.994 0.748
Na 0.927 0.946 0.004
Na 0.937 0.314 0.834
Na 0.598 0.285 0.331
Na 0.594 0.148 0.582
Na 0.920 0.265 0.087
Na 0.435 0.129 0.917
Na 0.432 0.500 0.750
Na 0.423 0.448 0.004
Na 0.592 0.548 0.494
Li 0.442 0.815 0.835
Li 0.091 0.790 0.329
Li 0.421 0.766 0.087
Li 0.088 0.964 0.251
Li 0.068 0.391 0.665
Cu 0.605 0.911 0.666
Cu 0.125 0.032 0.504
Cu 0.009 0.386 0.410
Cu 0.602 0.475 0.250
Ag 0.934 0.630 0.919
Ag 0.406 0.086 0.168
Cl 0.918 0.615 0.048
Cl 0.432 0.789 0.961
Cl 0.566 0.822 0.545
Cl 0.081 0.805 0.464
Cl 0.935 0.666 0.795
Cl 0.399 0.748 0.211
Cl 0.593 0.950 0.292
Cl 0.895 0.668 0.703
Cl 0.941 0.963 0.873
Cl 0.928 0.914 0.125
Cl 0.099 0.082 0.369
Cl 0.108 0.972 0.628
Cl 0.422 0.097 0.046
Cl 0.929 0.286 0.961
Cl 0.083 0.312 0.535
Cl 0.483 0.296 0.443
Cl 0.440 0.143 0.794
Cl 0.863 0.237 0.213
Cl 0.114 0.486 0.288
Cl 0.436 0.181 0.704
Cl 0.435 0.483 0.875
Cl 0.418 0.436 0.127
Cl 0.733 0.607 0.371
Cl 0.576 0.458 0.625
Na has 6 Cl at 2.66–3.03 Å; Li has 4 to 6 Cl at 2.42–2.71 Å; Cu has 3 or 4 Cl at 2.22–2.62 Å; Ag has 6 Cl at 2.69–2.86 Å.
Volume 20.28 Å³/atom. Energy +12.8 meV/atom.
By those neighbours, the Na polyhedra share corners and edges with one another and form sheets; the Li polyhedra share corners and edges with one another and form chains; the Cu polyhedra share corners with one another and form isolated groups and chains; the Ag polyhedra share edges with one another and form chains. All the bonds between cations and anions together form a three-dimensional network.

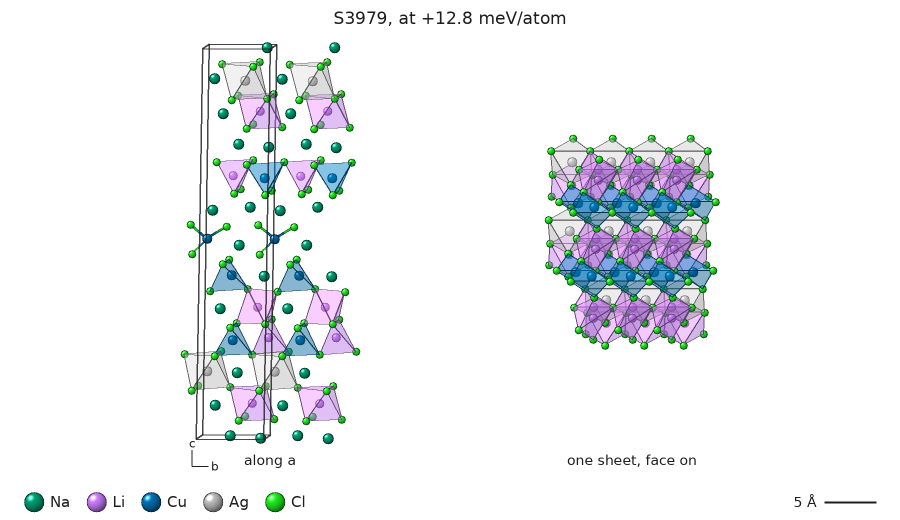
S3979, at +12.8 meV/atom, seen along a (left) and as one sheet, face on (right), with its conventional cell outlined. Polyhedra are drawn round Li, Cu and Ag where four to nine neighbours enclose it, and the bonds of Na are left out.

S4220, with 48 atoms in the cell that was calculated:
P1; a 10.216, b 10.301, c 11.493, α 108.1, β 103.8, γ 111.4
Na 0.852 0.860 0.991
Na 0.540 0.922 0.109
Na 0.117 0.766 0.855
Na 0.463 0.103 0.867
Na 0.496 0.502 0.990
Na 0.883 0.259 0.109
Na 0.208 0.588 0.104
Na 0.089 0.345 0.734
Na 0.253 0.018 0.244
Na 0.620 0.764 0.371
Na 0.976 0.098 0.376
Na 0.919 0.681 0.239
Na 0.668 0.173 0.497
Li 0.758 0.014 0.740
Li 0.419 0.709 0.742
Li 0.295 0.408 0.358
Li 0.337 0.865 0.487
Li 0.054 0.952 0.624
Cu 0.431 0.264 0.642
Cu 0.835 0.455 0.441
Cu 0.140 0.569 0.506
Cu 0.809 0.450 0.893
Ag 0.704 0.614 0.626
Ag 0.551 0.330 0.230
Cl 0.506 0.719 0.559
Cl 0.731 0.806 0.177
Cl 0.639 0.530 0.813
Cl 0.647 0.959 0.911
Cl 0.552 0.104 0.663
Cl 0.936 0.899 0.788
Cl 0.282 0.218 0.770
Cl 0.477 0.309 0.450
Cl 0.359 0.044 0.051
Cl 0.396 0.476 0.195
Cl 0.322 0.636 0.910
Cl 0.690 0.387 0.064
Cl 0.029 0.725 0.052
Cl 0.233 0.810 0.672
Cl 0.107 0.556 0.301
Cl 0.151 0.959 0.434
Cl 0.077 0.153 0.193
Cl 0.432 0.884 0.306
Cl 0.772 0.214 0.302
Cl 0.943 0.315 0.905
Cl 0.860 0.049 0.560
Cl 0.904 0.472 0.656
Cl 0.828 0.665 0.439
Cl 0.209 0.401 0.552
Na has 6 Cl at 2.63–2.94 Å; Li has 5 or 6 Cl at 2.41–2.93 Å; Cu has 3 or 4 Cl at 2.20–2.67 Å; Ag has 5 or 6 Cl at 2.61–2.98 Å.
Volume 20.47 Å³/atom. Energy +13.8 meV/atom.
By those neighbours, the Na polyhedra share corners and edges with one another and form a three-dimensional network; the Li polyhedra share corners and edges with one another and form chains; the Cu polyhedra share corners with one another and form isolated groups; the Ag polyhedra share corners with one another and form isolated groups. All the bonds between cations and anions together form a three-dimensional network.

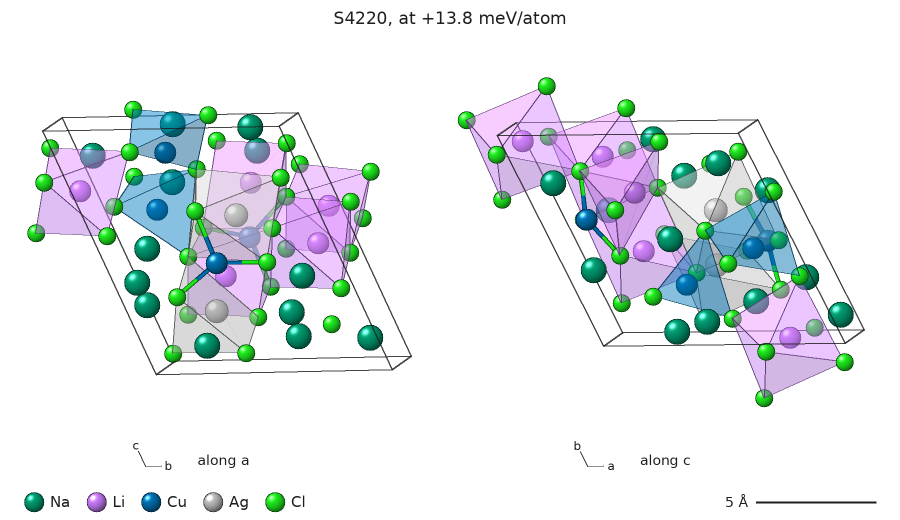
S4220, at +13.8 meV/atom, seen along a (left) and along c (right), with its conventional cell outlined. Polyhedra are drawn round Li, Cu and Ag where four to nine neighbours enclose it, and the bonds of Na are left out.

The lowest state's formation energy from the elements is -1.657 eV per atom. It lies at +28.2 meV/atom against the lowest mixture of the competing phases that were tried. At 0 K in this potential, Na13Li5Cu4Ag2Cl24 is unstable against decomposition into AgCl, LiCl, NaCl and CuCl. In this potential, at 100, 200, 300, 450 and 600 K Na13Li5Cu4Ag2Cl24 is unstable, and would split into AgCl, CuCl, LiCl and NaCl; at 750 K it is within 5 meV/atom of AgCl, CuCl, LiCl and NaCl, which is taken as too close to call; at 900 K it would not split into AgCl, CuCl, LiCl and NaCl.
